# Infrared spectrum and reflectivity: Sr2SnB12O21, polymorph F1

The nominal charges in Sr2SnB12O21 are Sr +2, Sn +2, B +3 and O -2.

The state of this polymorph that was run is F1-1.

## The lines

A vibration absorbs infrared light if it moves charge. Its dipole p is the sum over the atoms of the Born charge times the mass-weighted eigenvector over the root of the mass. The modes are from r²SCAN+rVV10 and the Born charges from r²SCAN, both in our DFT code. A line's strength, averaged over directions, is 974.88 |p|² in km/mol of cells, with p in e/√amu. For the strongest, at 1020 cm⁻¹ (A), that is 974.88 × 4.82111 = 4700.0 km/mol, and the cell holds one formula unit.

| cm⁻¹ | µm | Symmetry | Strength (km/mol per formula unit) | Share of all (%) | Share along x, y, z (%) | Kinetic energy and motion |
| --- | --- | --- | --- | --- | --- | --- |
| 26.4 | 379.1 | A | 317 | 0.8 | 46 13 42 | Sn 79%, O 16% |
| 97.5 | 102.5 | A | 59.7 | 0.2 | 20 0 80 | Sn 61%, Sr 32% |
| 101.3 | 98.8 | A | 20.5 | 0.1 | 47 49 4 | Sr 91% |
| 112.2 | 89.1 | A | 48.1 | 0.1 | 30 35 35 | Sn 72%, Sr 19% |
| 117.7 | 84.9 | A | 259 | 0.7 | 39 60 2 | Sr 59%, Sn 18%, O 17% |
| 127.4 | 78.5 | A | 5.48 | 0.0 | 89 6 6 | Sr 93% |
| 131.8 | 75.8 | A | 23.2 | 0.1 | 95 4 1 | Sr 83% |
| 149.4 | 67.0 | A | 374 | 1.0 | 50 16 34 | Sr 58%, O 29% |
| 160.6 | 62.3 | A | 529 | 1.4 | 8 42 50 | Sr 56%, O 31% |
| 176.9 | 56.5 | A | 8.09 | 0.0 | 6 15 79 | O 77% |
| 180.9 | 55.3 | A | 7.41 | 0.0 | 1 29 70 | O 79% |
| 219.3 | 45.6 | A | 1.47 | 0.0 | 87 7 6 | O 88% |
| 221.3 | 45.2 | A | 1.28 | 0.0 | 72 18 10 | O 88% |
| 251.0 | 39.8 | A | 3.32 | 0.0 | 48 50 2 | O 86% |
| 255.4 | 39.1 | A | 0.104 | 0.0 | 0 9 91 | O 86% |
| 262.5 | 38.1 | A | 48.0 | 0.1 | 34 13 53 | O 96% |
| 268.9 | 37.2 | A | 34.8 | 0.1 | 67 13 20 | O 88% |
| 295.7 | 33.8 | A | 3.62 | 0.0 | 66 29 6 | O 84% |
| 300.9 | 33.2 | A | 3.14 | 0.0 | 33 48 19 | O 84%, B 15% |
| 301.1 | 33.2 | A | 2.49 | 0.0 | 3 62 35 | O 85% |
| 307.1 | 32.6 | A | 2.24 | 0.0 | 3 96 0 | O 84%, B 15% |
| 318.3 | 31.4 | A | 16.6 | 0.0 | 15 80 4 | O 94% |
| 348.9 | 28.7 | A | 3.52 | 0.0 | 2 77 21 | O 84%, B 15% |
| 351.7 | 28.4 | A | 16.4 | 0.0 | 32 16 52 | O 86% |
| 356.4 | 28.1 | A | 43.7 | 0.1 | 55 11 34 | O 92% |
| 377.3 | 26.5 | A | 1.42 | 0.0 | 0 98 2 | O 78%, B 21% |
| 382.0 | 26.2 | A | 12.0 | 0.0 | 7 6 87 | O 78%, B 21% |
| 405.6 | 24.7 | A | 1.81 | 0.0 | 0 34 66 | O 90% |
| 406.4 | 24.6 | A | 20.1 | 0.1 | 51 15 34 | O 95% |
| 412.8 | 24.2 | A | 2.86 | 0.0 | 27 38 35 | O 90% |
| 432.5 | 23.1 | A | 0.997 | 0.0 | 45 42 13 | O 78%, B 22% |
| 437.5 | 22.9 | A | 22.1 | 0.1 | 2 30 68 | O 79%, B 21% |
| 449.8 | 22.2 | A | 61.1 | 0.2 | 11 46 43 | O 78%, B 22% |
| 471.3 | 21.2 | A | 2.29 | 0.0 | 41 19 40 | O 83%, B 17% |
| 474.5 | 21.1 | A | 6.37 | 0.0 | 78 5 18 | O 83%, B 17% |
| 479.5 | 20.9 | A | 1.74 | 0.0 | 86 6 8 | O 87% |
| 496.9 | 20.1 | A | 10.4 | 0.0 | 0 75 25 | O 73%, B 27% |
| 501.6 | 19.9 | A | 15.3 | 0.0 | 41 18 42 | O 72%, B 28% |
| 509.8 | 19.6 | A | 75.6 | 0.2 | 48 1 51 | O 94% |
| 519.8 | 19.2 | A | 25.0 | 0.1 | 61 37 2 | O 83%, B 17% |
| 522.7 | 19.1 | A | 10.6 | 0.0 | 26 44 30 | O 82%, B 18% |
| 547.0 | 18.3 | A | 125 | 0.3 | 55 11 34 | O 58%, B 42% |
| 573.1 | 17.4 | A | 27.6 | 0.1 | 1 54 45 | O 75%, B 24% |
| 580.2 | 17.2 | A | 6.80 | 0.0 | 1 9 90 | O 77%, B 23% |
| 594.3 | 16.8 | A | 36.8 | 0.1 | 11 2 87 | O 73%, B 27% |
| 596.3 | 16.8 | A | 25.6 | 0.1 | 12 3 85 | O 74%, B 26% |
| 609.5 | 16.4 | A | 51.2 | 0.1 | 49 51 0 | O 62%, B 38% |
| 614.0 | 16.3 | A | 245 | 0.7 | 40 29 31 | O 77%, B 23% |
| 620.8 | 16.1 | A | 91.8 | 0.2 | 72 27 1 | O 58%, B 42% |
| 623.8 | 16.0 | A | 666 | 1.8 | 50 14 36 | O 69%, B 31% |
| 626.2 | 16.0 | A | 79.3 | 0.2 | 27 0 73 | O 68%, B 32% |
| 632.0 | 15.8 | A | 99.1 | 0.3 | 5 0 95 | O 61%, B 39% |
| 638.7 | 15.7 | A | 22.0 | 0.1 | 32 2 66 | O 65%, B 35% |
| 648.6 | 15.4 | A | 585 | 1.6 | 20 80 0 | O 67%, B 33% |
| 650.2 | 15.4 | A | 2072 | 5.5 | 42 4 54 | B 60%, O 40%; stretches B–O |
| 655.5 | 15.3 | A | 317 | 0.8 | 1 88 10 | O 70%, B 30% |
| 659.3 | 15.2 | A | 27.1 | 0.1 | 34 47 19 | O 67%, B 33% |
| 684.0 | 14.6 | A | 79.4 | 0.2 | 4 1 95 | B 54%, O 46%; stretches B–O |
| 687.0 | 14.6 | A | 180 | 0.5 | 2 3 95 | O 59%, B 41%; stretches B–O |
| 699.6 | 14.3 | A | 32.0 | 0.1 | 13 1 85 | B 53%, O 47%; stretches B–O |
| 701.4 | 14.3 | A | 489 | 1.3 | 61 7 32 | O 58%, B 41%; stretches B–O |
| 720.9 | 13.9 | A | 36.6 | 0.1 | 88 12 0 | O 60%, B 40%; stretches B–O |
| 745.0 | 13.4 | A | 4269 | 11.4 | 44 14 41 | O 59%, B 41%; stretches B–O |
| 761.3 | 13.1 | A | 104 | 0.3 | 96 3 1 | O 69%, B 31%; stretches B–O |
| 768.2 | 13.0 | A | 23.2 | 0.1 | 24 53 23 | O 68%, B 32%; stretches B–O |
| 783.7 | 12.8 | A | 89.9 | 0.2 | 8 64 27 | O 73%, B 27%; stretches B–O |
| 791.5 | 12.6 | A | 515 | 1.4 | 59 13 28 | O 66%, B 34%; stretches B–O |
| 797.1 | 12.5 | A | 668 | 1.8 | 14 24 62 | O 87%; stretches B–O |
| 803.6 | 12.4 | A | 2679 | 7.1 | 50 25 25 | O 54%, B 46%; stretches B–O |
| 818.2 | 12.2 | A | 424 | 1.1 | 78 3 19 | O 88% |
| 826.5 | 12.1 | A | 39.3 | 0.1 | 7 92 1 | O 69%, B 31%; stretches B–O |
| 834.0 | 12.0 | A | 68.4 | 0.2 | 42 7 51 | O 69%, B 31%; stretches B–O |
| 848.3 | 11.8 | A | 98.2 | 0.3 | 4 70 26 | O 60%, B 40%; stretches B–O |
| 872.3 | 11.5 | A | 140 | 0.4 | 51 48 1 | O 53%, B 47%; stretches B–O |
| 874.6 | 11.4 | A | 44.9 | 0.1 | 39 3 58 | O 55%, B 45%; stretches B–O |
| 881.8 | 11.3 | A | 668 | 1.8 | 11 26 64 | O 51%, B 48%; stretches B–O |
| 886.1 | 11.3 | A | 1274 | 3.4 | 20 20 61 | O 55%, B 45%; stretches B–O |
| 895.2 | 11.2 | A | 223 | 0.6 | 44 0 56 | O 50%, B 50%; stretches B–O |
| 920.3 | 10.9 | A | 473 | 1.3 | 16 43 41 | B 61%, O 39%; stretches B–O |
| 929.2 | 10.8 | A | 844 | 2.2 | 68 18 14 | B 52%, O 48%; stretches B–O |
| 945.9 | 10.6 | A | 918 | 2.4 | 59 15 27 | B 66%, O 34%; stretches B–O |
| 970.4 | 10.3 | A | 1806 | 4.8 | 2 98 0 | B 51%, O 49%; stretches B–O |
| 985.2 | 10.1 | A | 1311 | 3.5 | 52 9 40 | B 59%, O 41%; stretches B–O |
| 1002.4 | 10.0 | A | 325 | 0.9 | 17 1 82 | B 59%, O 41%; stretches B–O |
| 1014.2 | 9.9 | A | 47.9 | 0.1 | 60 27 13 | B 85%, O 15%; stretches B–O |
| 1020.1 | 9.8 | A | 4700 | 12.5 | 4 93 3 | B 59%, O 41%; stretches B–O |
| 1036.7 | 9.6 | A | 281 | 0.7 | 35 62 3 | B 71%, O 29%; stretches B–O |
| 1042.5 | 9.6 | A | 1657 | 4.4 | 48 7 45 | B 57%, O 43%; stretches B–O |
| 1053.5 | 9.5 | A | 214 | 0.6 | 75 4 21 | B 76%, O 24%; stretches B–O |
| 1069.5 | 9.3 | A | 1166 | 3.1 | 5 45 50 | B 53%, O 46%; stretches B–O |
| 1074.8 | 9.3 | A | 26.6 | 0.1 | 14 85 1 | B 76%, O 24%; stretches B–O |
| 1088.3 | 9.2 | A | 102 | 0.3 | 90 8 1 | B 70%, O 30%; stretches B–O |
| 1096.8 | 9.1 | A | 825 | 2.2 | 68 10 22 | B 63%, O 37%; stretches B–O |
| 1107.4 | 9.0 | A | 105 | 0.3 | 54 26 20 | B 68%, O 32%; stretches B–O |
| 1112.4 | 9.0 | A | 430 | 1.1 | 0 2 98 | B 73%, O 27%; stretches B–O |
| 1128.7 | 8.9 | A | 87.3 | 0.2 | 0 70 29 | B 67%, O 33%; stretches B–O |
| 1133.4 | 8.8 | A | 504 | 1.3 | 15 4 81 | B 57%, O 42%; stretches B–O |
| 1157.2 | 8.6 | A | 1094 | 2.9 | 53 23 23 | B 52%, O 48%; stretches B–O |
| 1172.4 | 8.5 | A | 93.2 | 0.2 | 6 85 9 | B 63%, O 36%; stretches B–O |
| 1185.3 | 8.4 | A | 178 | 0.5 | 43 33 24 | B 71%, O 29%; stretches B–O |
| 1186.6 | 8.4 | A | 60.1 | 0.2 | 20 71 8 | B 73%, O 27%; stretches B–O |
| 1206.9 | 8.3 | A | 77.1 | 0.2 | 5 47 47 | B 60%, O 40%; stretches B–O |
| 1220.1 | 8.2 | A | 527 | 1.4 | 2 58 40 | B 60%, O 40%; stretches B–O |
| 1225.2 | 8.2 | A | 897 | 2.4 | 1 85 15 | B 57%, O 43%; stretches B–O |
| 1254.0 | 8.0 | A | 70.6 | 0.2 | 13 55 31 | B 58%, O 42%; stretches B–O |

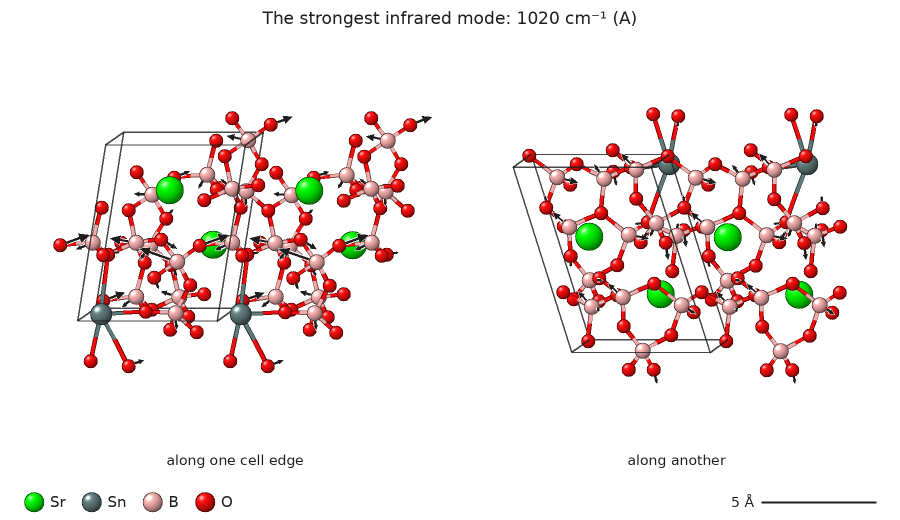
The strongest infrared mode of polymorph F1 of Sr2SnB12O21, at 1020 cm⁻¹ (A). Its kinetic energy and motion: B 59%, O 41%; stretches B–O. The arrows give the atoms' displacements, much enlarged and seen along two edges of the cell. Those under 15% of the largest are left out.

## The spectrum

A line's oscillator tensor is S(αβ) = 4π(e²/4πε₀) p(α) p(β)/V, with e²/4πε₀ = 14.400 eV Å and V = 302.90 Å³, times 521.47² to put it in cm⁻². With ε∞, from the permittivity's run, in the last row:

| cm⁻¹ | S xx | yy | zz | yz | xz | xy |
| --- | --- | --- | --- | --- | --- | --- |
| 26.4 | 24155 | 6763 | 21984 | -12193 | -23044 | 12782 |
| 97.5 | 1988 | 20 | 7936 | 396 | -3972 | -198 |
| 101.3 | 1612 | 1661 | 140 | -482 | -474 | 1636 |
| 112.2 | 2375 | 2821 | 2813 | -2817 | 2585 | -2589 |
| 117.7 | 16767 | 25669 | 647 | -4075 | -3293 | 20746 |
| 127.4 | 808 | 53 | 51 | -52 | 203 | -208 |
| 131.8 | 3666 | 151 | 43 | -81 | 398 | -744 |
| 149.4 | 31097 | 9833 | 21412 | -14510 | 25804 | -17486 |
| 160.6 | 6887 | 36793 | 44423 | 40429 | -17492 | -15919 |
| 176.9 | 77 | 200 | 1070 | 463 | -287 | -124 |
| 180.9 | 10 | 361 | 865 | 558 | -94 | -60 |
| 219.3 | 212 | 17 | 16 | 16 | 58 | 60 |
| 221.3 | 154 | 38 | 21 | -29 | 57 | -77 |
| 251.0 | 267 | 278 | 9 | 51 | -50 | -272 |
| 255.4 | 0 | 2 | 16 | 5 | 1 | 0 |
| 262.5 | 2697 | 1048 | 4252 | -2111 | -3386 | 1681 |
| 268.9 | 3883 | 737 | 1178 | -932 | 2139 | -1692 |
| 295.7 | 397 | 173 | 34 | 77 | -117 | -262 |
| 300.9 | 170 | 252 | 101 | 160 | 131 | 207 |
| 301.1 | 13 | 255 | 146 | 193 | 44 | 58 |
| 307.1 | 13 | 359 | 1 | -16 | 3 | -68 |
| 318.3 | 421 | 2230 | 120 | 517 | 224 | 969 |
| 348.9 | 12 | 449 | 125 | 237 | 39 | 74 |
| 351.7 | 871 | 450 | 1409 | -796 | 1108 | -626 |
| 356.4 | 4006 | 814 | 2470 | -1418 | 3146 | -1806 |
| 377.3 | 0 | 231 | 5 | -33 | -1 | 5 |
| 382.0 | 138 | 127 | 1734 | -468 | 489 | -132 |
| 405.6 | 0 | 104 | 198 | -143 | 4 | -3 |
| 406.4 | 1703 | 505 | 1149 | -762 | 1399 | -928 |
| 412.8 | 129 | 183 | 166 | 174 | 146 | 153 |
| 432.5 | 75 | 70 | 21 | -39 | -40 | 72 |
| 437.5 | 73 | 1096 | 2509 | 1658 | -429 | -284 |
| 449.8 | 1079 | 4730 | 4369 | 4546 | -2171 | -2259 |
| 471.3 | 156 | 71 | 154 | -105 | 155 | -105 |
| 474.5 | 824 | 50 | 187 | -97 | 392 | -204 |
| 479.5 | 248 | 18 | 23 | -21 | 75 | -68 |
| 496.9 | 2 | 1292 | 433 | -748 | 32 | -56 |
| 501.6 | 1035 | 451 | 1056 | 690 | -1045 | -683 |
| 509.8 | 6046 | 107 | 6450 | -831 | -6245 | 805 |
| 519.8 | 2551 | 1536 | 76 | -342 | 440 | -1979 |
| 522.7 | 466 | 772 | 529 | -639 | 496 | -600 |
| 547.0 | 11412 | 2331 | 7085 | -4064 | 8992 | -5158 |
| 573.1 | 41 | 2488 | 2066 | 2267 | -292 | -320 |
| 580.2 | 7 | 106 | 1020 | -329 | -84 | 27 |
| 594.3 | 653 | 125 | 5357 | 819 | -1871 | -286 |
| 596.3 | 519 | 125 | 3626 | 674 | 1371 | 255 |
| 609.5 | 4170 | 4323 | 32 | -371 | -365 | 4246 |
| 614.0 | 16340 | 11687 | 12816 | -12238 | -14472 | 13819 |
| 620.8 | 11083 | 4086 | 127 | -721 | 1188 | -6730 |
| 623.8 | 55083 | 15740 | 40089 | -25120 | 46992 | -29445 |
| 626.2 | 3509 | 4 | 9700 | -202 | 5834 | -121 |
| 632.0 | 875 | 0 | 15631 | 1 | 3699 | 0 |
| 638.7 | 1177 | 60 | 2431 | 381 | 1691 | 265 |
| 648.6 | 19727 | 77757 | 24 | -1367 | -689 | 39165 |
| 650.2 | 144037 | 14411 | 186778 | 51881 | -164021 | -45560 |
| 655.5 | 741 | 46676 | 5391 | 15862 | 1998 | 5880 |
| 659.3 | 1521 | 2111 | 878 | -1362 | 1156 | -1792 |
| 684.0 | 537 | 92 | 12597 | -1075 | 2601 | -222 |
| 687.0 | 584 | 867 | 28469 | 4968 | 4079 | 712 |
| 699.6 | 718 | 64 | 4547 | 539 | -1807 | -214 |
| 701.4 | 49608 | 5548 | 26253 | -12069 | 36089 | -16590 |
| 720.9 | 5360 | 724 | 11 | 91 | 248 | 1970 |
| 745.0 | 314812 | 101649 | 294834 | -173117 | 304659 | -178886 |
| 761.3 | 16631 | 561 | 121 | -260 | 1418 | -3054 |
| 768.2 | 924 | 2047 | 901 | 1358 | -913 | -1375 |
| 783.7 | 1264 | 9663 | 4056 | -6260 | 2264 | -3495 |
| 791.5 | 50610 | 11320 | 23924 | -16456 | -34796 | 23935 |
| 797.1 | 15927 | 26930 | 68467 | 42940 | -33022 | -20710 |
| 803.6 | 221502 | 113457 | 111467 | -112458 | -157131 | 158528 |
| 818.2 | 55167 | 2188 | 13237 | -5381 | 27023 | -10985 |
| 826.5 | 453 | 5997 | 93 | 747 | -206 | -1649 |
| 834.0 | 4815 | 766 | 5822 | 2111 | -5294 | -1920 |
| 848.3 | 625 | 11411 | 4334 | -7032 | -1646 | 2671 |
| 872.3 | 11950 | 11096 | 301 | 1828 | -1898 | -11515 |
| 874.6 | 2918 | 250 | 4315 | -1039 | -3549 | 855 |
| 881.8 | 11773 | 28852 | 70710 | 45168 | -28852 | -18430 |
| 886.1 | 41508 | 41875 | 128856 | 73457 | -73134 | -41691 |
| 895.2 | 16215 | 157 | 20834 | 1808 | -18380 | -1595 |
| 920.3 | 12712 | 33933 | 32212 | -33061 | -20236 | 20769 |
| 929.2 | 95770 | 25202 | 19641 | -22248 | -43370 | 49129 |
| 945.9 | 89682 | 22506 | 40766 | -30290 | -60465 | 44926 |
| 970.4 | 5442 | 295387 | 193 | -7552 | -1025 | 40095 |
| 985.2 | 112616 | 19296 | 86563 | 40870 | 98734 | 46616 |
| 1002.4 | 9176 | 767 | 44212 | 5823 | 20142 | 2653 |
| 1014.2 | 4802 | 2166 | 1015 | -1483 | 2208 | -3225 |
| 1020.1 | 31859 | 730857 | 20466 | 122303 | 25535 | 152592 |
| 1036.7 | 16245 | 29174 | 1430 | 6459 | 4820 | 21770 |
| 1042.5 | 132563 | 18448 | 125129 | -48046 | 128793 | -49452 |
| 1053.5 | 26671 | 1486 | 7452 | -3328 | -14098 | 6296 |
| 1069.5 | 9627 | 87858 | 96840 | 92240 | -30533 | -29083 |
| 1074.8 | 618 | 3763 | 53 | -446 | 181 | -1524 |
| 1088.3 | 15359 | 1412 | 231 | 572 | -1885 | -4656 |
| 1096.8 | 92838 | 14355 | 30318 | 20862 | -53054 | -36506 |
| 1107.4 | 9462 | 4461 | 3568 | -3989 | -5810 | 6497 |
| 1112.4 | 133 | 1484 | 70052 | -10196 | -3056 | 445 |
| 1128.7 | 64 | 10251 | 4237 | 6590 | -520 | -808 |
| 1133.4 | 12574 | 3650 | 67824 | -15734 | 29204 | -6775 |
| 1157.2 | 96755 | 42661 | 42803 | -42732 | 64354 | -64247 |
| 1172.4 | 961 | 13155 | 1412 | 4310 | -1165 | -3555 |
| 1185.3 | 12682 | 9879 | 7092 | 8370 | -9484 | -11193 |
| 1186.6 | 2047 | 7136 | 826 | 2428 | 1300 | 3822 |
| 1206.9 | 688 | 6062 | 6096 | 6079 | 2048 | 2042 |
| 1220.1 | 1719 | 50946 | 35086 | 42279 | 7767 | 9359 |
| 1225.2 | 986 | 126359 | 22157 | 52912 | 4674 | 11162 |
| 1254.0 | 1567 | 6510 | 3689 | 4901 | -2404 | -3194 |
| ε∞ | 3.284 | 3.280 | 3.302 | 0.016 | -0.016 | -0.012 |

Each line is a damped oscillator, which adds S/(ω₀² − ω² − iγω) to ε∞. A harmonic calculation gives no γ, so for drawing and tabulating the curves it is set to 3 cm⁻¹ plus 2% of ω₀, which is a setting and not a result. The peaks' heights rest on that, and their areas don't. With the complex index N = √ε, the reflectivity at normal incidence is |(N − 1)/(N + 1)|² and the absorption coefficient is 4πω Im N, with ω in cm⁻¹. Where a line is strong enough for its longitudinal frequency to lie well above it compared with the damping, the real part of the permittivity along its polarisation is negative over much of the range between the two, so light of that polarisation is strongly reflected there (a reststrahlen band), with a peak reflectivity that depends on the assumed damping. The permittivity has off-diagonal entries, which mix the polarisations, so these curves from its diagonal are approximate.

| cm⁻¹ | ε xx (real, imaginary) | ε yy (real, imaginary) | ε zz (real, imaginary) | Reflectivity along x, y, z (%) | Mean absorption (cm⁻¹) |
| --- | --- | --- | --- | --- | --- |
| 15 | 60.68, 5.71 | 24.29, 1.62 | 56.27, 5.20 | 59.8 44.0 58.6 | 55.1 |
| 30 | -83.09, 48.44 | -15.84, 13.60 | -74.57, 44.09 | 90.0 74.7 89.4 | 2856 |
| 45 | -7.39, 2.22 | 5.61, 0.68 | -5.65, 2.03 | 83.0 16.7 78.6 | 1000 |
| 60 | 2.82, 0.74 | 8.89, 0.31 | 3.70, 0.69 | 7.3 24.8 10.4 | 113 |
| 75 | 7.26, 0.54 | 10.89, 0.34 | 7.94, 0.56 | 21.1 28.6 22.7 | 78.6 |
| 90 | 11.57, 1.12 | 13.65, 0.73 | 13.34, 1.97 | 29.9 33.0 32.8 | 201 |
| 105 | 12.41, 3.32 | 17.55, 3.49 | 6.20, 2.64 | 32.2 38.4 20.7 | 616 |
| 120 | -4.08, 16.76 | -11.39, 24.46 | 7.95, 1.85 | 56.1 66.7 23.5 | 4008 |
| 135 | 5.96, 4.61 | 6.23, 2.14 | 14.51, 1.89 | 24.3 20.0 34.4 | 881 |
| 150 | -3.03, 34.06 | 10.49, 13.74 | 12.26, 26.48 | 63.4 42.1 53.6 | 5697 |
| 165 | -5.68, 3.68 | -15.21, 12.69 | -19.35, 15.63 | 68.1 74.6 77.2 | 7867 |
| 180 | 0.26, 0.66 | -2.12, 1.50 | -3.62, 2.55 | 10.3 57.3 62.0 | 3028 |
| 195 | 2.35, 0.30 | 1.01, 0.44 | 0.31, 0.58 | 4.6 1.1 8.9 | 597 |
| 210 | 3.53, 0.22 | 2.54, 0.24 | 2.26, 0.31 | 9.4 5.3 4.2 | 209 |
| 225 | 4.15, 0.25 | 3.42, 0.18 | 3.39, 0.22 | 11.7 8.9 8.8 | 160 |
| 240 | 4.91, 0.20 | 4.09, 0.16 | 4.28, 0.21 | 14.3 11.5 12.2 | 136 |
| 255 | 5.76, 0.59 | 4.59, 0.30 | 5.35, 0.62 | 17.1 13.3 15.9 | 350 |
| 270 | 4.18, 1.99 | 4.41, 0.51 | 3.83, 1.04 | 14.6 12.8 11.4 | 973 |
| 285 | 4.83, 0.26 | 4.89, 0.15 | 4.67, 0.19 | 14.1 14.2 13.5 | 164 |
| 300 | 5.25, 0.28 | 5.24, 0.37 | 5.15, 0.22 | 15.4 15.4 15.1 | 238 |
| 315 | 5.65, 0.22 | 5.46, 0.63 | 5.49, 0.15 | 16.7 16.2 16.2 | 279 |
| 330 | 5.91, 0.16 | 5.15, 0.20 | 5.83, 0.14 | 17.4 15.1 17.2 | 146 |
| 345 | 6.44, 0.36 | 5.58, 0.25 | 6.34, 0.37 | 18.9 16.5 18.7 | 288 |
| 360 | 5.50, 0.89 | 5.40, 0.29 | 5.64, 0.68 | 16.5 15.9 16.8 | 592 |
| 375 | 6.04, 0.19 | 5.71, 0.16 | 6.24, 0.32 | 17.8 16.8 18.4 | 218 |
| 390 | 6.39, 0.17 | 5.88, 0.12 | 6.21, 0.29 | 18.8 17.3 18.3 | 189 |
| 405 | 6.65, 0.48 | 6.10, 0.24 | 6.59, 0.45 | 19.5 18.0 19.4 | 388 |
| 420 | 6.67, 0.19 | 6.24, 0.17 | 6.78, 0.25 | 19.5 18.4 19.8 | 209 |
| 435 | 7.01, 0.19 | 6.57, 0.41 | 7.24, 0.67 | 20.4 19.3 21.1 | 438 |
| 450 | 7.22, 0.36 | 6.26, 1.01 | 6.86, 1.04 | 21.0 18.8 20.3 | 879 |
| 465 | 7.53, 0.26 | 6.24, 0.24 | 7.03, 0.32 | 21.7 18.4 20.5 | 303 |
| 480 | 7.77, 0.36 | 6.60, 0.19 | 7.51, 0.30 | 22.3 19.3 21.7 | 314 |
| 495 | 8.35, 0.47 | 6.90, 0.38 | 8.11, 0.52 | 23.7 20.2 23.1 | 507 |
| 510 | 8.35, 1.34 | 7.03, 0.33 | 7.96, 1.29 | 24.0 20.5 23.1 | 1113 |
| 525 | 8.26, 0.81 | 7.09, 0.44 | 8.17, 0.58 | 23.5 20.7 23.3 | 714 |
| 540 | 9.28, 1.13 | 7.54, 0.40 | 9.06, 0.84 | 25.8 21.8 25.2 | 897 |
| 555 | 8.51, 1.06 | 7.71, 0.42 | 8.90, 0.87 | 24.2 22.2 24.9 | 937 |
| 570 | 9.70, 0.69 | 8.29, 0.61 | 10.04, 0.93 | 26.5 23.6 27.2 | 868 |
| 585 | 11.10, 0.96 | 8.79, 0.62 | 11.17, 1.33 | 29.1 24.6 29.3 | 1097 |
| 600 | 13.11, 2.04 | 10.01, 1.17 | 12.20, 2.32 | 32.5 27.2 31.3 | 2001 |
| 615 | 14.57, 6.47 | 10.30, 3.31 | 14.44, 5.11 | 36.9 29.0 35.8 | 5153 |
| 630 | 9.71, 7.30 | 9.94, 3.40 | 11.95, 8.09 | 33.1 28.6 36.0 | 7256 |
| 645 | 13.27, 12.97 | 11.92, 9.49 | 14.44, 14.76 | 42.0 37.6 44.2 | 12628 |
| 660 | 0.35, 7.30 | 0.90, 6.93 | -0.90, 8.82 | 36.0 33.6 42.4 | 16090 |
| 675 | 5.15, 2.73 | 3.50, 1.86 | 4.82, 4.07 | 18.6 12.5 21.5 | 5447 |
| 690 | 8.87, 3.23 | 5.56, 1.23 | 5.41, 5.49 | 26.6 17.1 25.9 | 5391 |
| 705 | 8.08, 5.51 | 6.67, 1.34 | 5.84, 4.47 | 28.7 20.1 23.9 | 6055 |
| 720 | 11.55, 4.55 | 8.29, 1.50 | 9.75, 3.77 | 31.9 24.0 28.6 | 4553 |
| 735 | 17.34, 11.82 | 10.49, 3.99 | 15.31, 10.81 | 43.0 29.9 41.0 | 10056 |
| 750 | -2.67, 19.47 | 4.37, 6.48 | -3.77, 17.68 | 56.0 28.2 56.2 | 25004 |
| 765 | -0.31, 6.74 | 5.96, 2.51 | -0.83, 5.14 | 36.7 19.9 35.5 | 13200 |
| 780 | 5.83, 5.93 | 8.51, 3.19 | 4.46, 4.77 | 27.3 25.9 23.2 | 8718 |
| 795 | 7.52, 13.65 | 9.09, 7.37 | 5.18, 11.08 | 41.9 32.7 38.3 | 16742 |
| 810 | -5.37, 13.89 | 1.72, 6.67 | -3.38, 8.34 | 56.9 31.1 49.8 | 24696 |
| 825 | -5.55, 5.95 | 3.47, 2.62 | -1.15, 3.42 | 60.1 15.0 35.0 | 16660 |
| 840 | -2.25, 2.66 | 5.33, 1.87 | 1.42, 2.32 | 48.1 17.3 12.8 | 10197 |
| 855 | 0.49, 1.96 | 6.48, 1.92 | 3.81, 2.42 | 14.8 20.2 14.9 | 6584 |
| 870 | 2.59, 2.92 | 8.15, 2.91 | 6.82, 4.91 | 15.3 25.0 26.0 | 8015 |
| 885 | 2.29, 4.69 | 6.93, 4.97 | 2.28, 11.93 | 23.2 26.3 42.0 | 16033 |
| 900 | 1.89, 3.27 | 6.97, 2.73 | -2.16, 5.41 | 17.3 22.4 43.2 | 13110 |
| 915 | 4.29, 3.84 | 9.17, 3.54 | 0.47, 3.75 | 20.3 27.4 24.2 | 10412 |
| 930 | 2.88, 7.33 | 9.17, 4.45 | 0.55, 3.65 | 31.4 28.5 23.4 | 13823 |
| 945 | 0.59, 6.84 | 11.30, 5.06 | 1.04, 3.56 | 34.1 32.1 20.9 | 14498 |
| 960 | 0.27, 3.70 | 14.40, 9.55 | 1.68, 2.34 | 25.1 39.3 12.5 | 13217 |
| 975 | 2.54, 4.45 | 5.37, 14.54 | 3.63, 3.40 | 22.0 43.7 18.1 | 17178 |
| 990 | -0.23, 5.72 | 7.17, 8.61 | 1.73, 5.11 | 34.0 33.6 25.7 | 18653 |
| 1005 | 0.64, 3.41 | 14.06, 13.74 | 1.29, 4.12 | 21.9 43.1 22.7 | 17231 |
| 1020 | 1.90, 4.08 | 0.97, 32.41 | 2.25, 3.55 | 21.2 60.7 18.3 | 26039 |
| 1035 | 2.42, 6.13 | -12.96, 14.32 | 3.38, 5.27 | 28.3 70.1 24.6 | 28875 |
| 1050 | -1.87, 6.09 | -8.72, 6.63 | 0.21, 5.69 | 42.2 69.9 32.2 | 30008 |
| 1065 | -1.38, 3.20 | -5.47, 5.84 | 0.59, 5.31 | 37.2 60.0 29.6 | 25413 |
| 1080 | 0.22, 3.00 | -5.87, 3.94 | -0.85, 3.83 | 22.4 67.8 33.0 | 23837 |
| 1095 | -0.36, 4.78 | -4.07, 2.51 | 0.47, 3.51 | 32.1 65.8 23.2 | 22706 |
| 1110 | -1.87, 2.83 | -2.84, 1.82 | 0.24, 4.41 | 43.2 61.8 27.9 | 22456 |
| 1125 | -0.66, 1.82 | -1.63, 1.64 | -0.50, 3.90 | 29.6 47.8 30.6 | 19006 |
| 1140 | 0.22, 2.14 | -0.78, 1.66 | -1.50, 3.35 | 18.3 32.2 38.3 | 17824 |
| 1155 | -0.23, 3.70 | -0.27, 2.38 | -1.23, 2.64 | 28.2 24.5 36.2 | 19347 |
| 1170 | -1.82, 2.19 | -0.43, 2.10 | -1.25, 1.61 | 45.7 25.9 41.6 | 19333 |
| 1185 | -1.32, 1.32 | 0.08, 1.98 | -0.53, 1.18 | 46.6 19.0 29.9 | 15847 |
| 1200 | -0.94, 0.73 | 0.96, 2.22 | 0.10, 1.17 | 51.3 13.6 15.3 | 13148 |
| 1215 | -0.46, 0.48 | 1.31, 4.35 | 0.28, 1.84 | 44.6 23.7 16.1 | 14825 |
| 1230 | -0.15, 0.35 | -2.46, 4.71 | -0.73, 1.59 | 34.0 45.1 31.7 | 18548 |
| 1245 | 0.14, 0.26 | -2.60, 1.95 | -0.49, 0.74 | 16.2 57.8 35.6 | 14714 |
| 1260 | 0.35, 0.22 | -1.83, 1.02 | -0.13, 0.46 | 6.8 61.9 28.2 | 11237 |
| 1275 | 0.54, 0.16 | -1.19, 0.58 | 0.18, 0.28 | 2.5 63.7 13.6 | 8037 |
| 1290 | 0.72, 0.13 | -0.70, 0.39 | 0.44, 0.20 | 0.8 60.5 4.3 | 5888 |
| 1305 | 0.87, 0.11 | -0.34, 0.28 | 0.65, 0.16 | 0.2 51.8 1.4 | 4247 |
| 1320 | 1.00, 0.09 | -0.05, 0.22 | 0.82, 0.13 | 0.1 34.0 0.4 | 2696 |
| 1335 | 1.11, 0.08 | 0.19, 0.18 | 0.97, 0.11 | 0.1 13.9 0.1 | 1598 |
| 1350 | 1.22, 0.07 | 0.39, 0.15 | 1.10, 0.09 | 0.3 5.4 0.1 | 1127 |
| 1365 | 1.31, 0.07 | 0.57, 0.13 | 1.21, 0.08 | 0.5 2.2 0.3 | 883 |
| 1380 | 1.40, 0.06 | 0.72, 0.12 | 1.31, 0.07 | 0.7 0.8 0.5 | 729 |
| 1395 | 1.48, 0.06 | 0.85, 0.10 | 1.40, 0.07 | 1.0 0.2 0.7 | 621 |
| 1410 | 1.55, 0.05 | 0.97, 0.09 | 1.48, 0.06 | 1.2 0.1 1.0 | 541 |
| 1425 | 1.62, 0.05 | 1.08, 0.08 | 1.56, 0.05 | 1.4 0.1 1.2 | 478 |
| 1440 | 1.68, 0.04 | 1.18, 0.08 | 1.63, 0.05 | 1.7 0.2 1.5 | 428 |
| 1455 | 1.74, 0.04 | 1.27, 0.07 | 1.69, 0.05 | 1.9 0.4 1.7 | 387 |
| 1470 | 1.79, 0.04 | 1.35, 0.06 | 1.75, 0.04 | 2.1 0.6 1.9 | 353 |
| 1485 | 1.84, 0.04 | 1.43, 0.06 | 1.81, 0.04 | 2.3 0.8 2.2 | 324 |
| 1500 | 1.89, 0.03 | 1.50, 0.05 | 1.86, 0.04 | 2.5 1.0 2.4 | 299 |
| 1515 | 1.93, 0.03 | 1.57, 0.05 | 1.91, 0.03 | 2.7 1.3 2.6 | 277 |
| 1530 | 1.98, 0.03 | 1.63, 0.05 | 1.95, 0.03 | 2.8 1.5 2.7 | 258 |
| 1545 | 2.02, 0.03 | 1.69, 0.04 | 1.99, 0.03 | 3.0 1.7 2.9 | 241 |

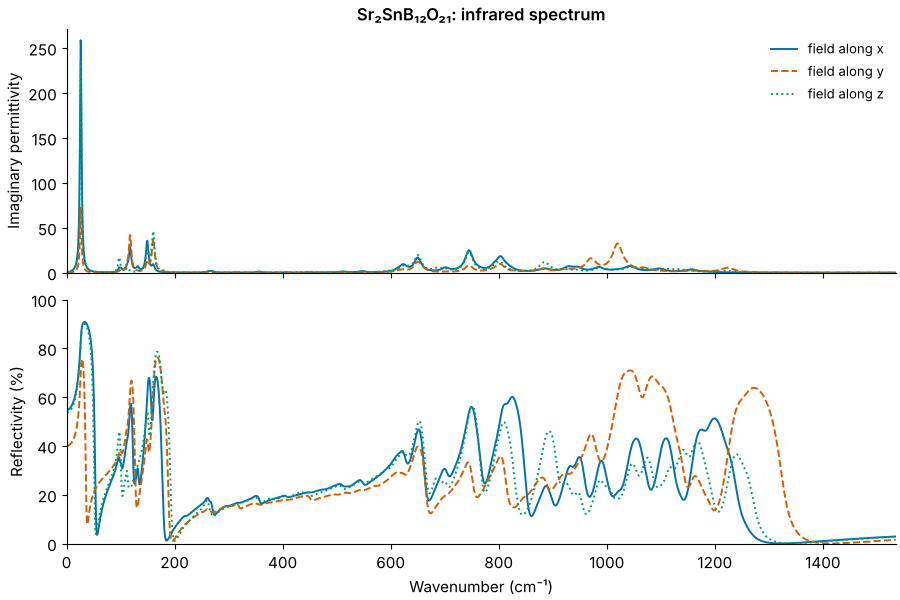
The imaginary permittivity (top) and the reflectivity at normal incidence (bottom) of polymorph F1 of Sr2SnB12O21, for light polarised along each Cartesian axis. Each line has an assumed width of 3 cm⁻¹ plus 2% of its frequency.

Without damping, the widest bands of negative permittivity are 27–54 cm⁻¹ along x; 1254–1324 cm⁻¹ along y; 1225–1251 cm⁻¹ along z. The widest bands were found on a grid that stops at some weak modes' narrow breaks and steps over others; with no break under 0.5 cm⁻¹ ending one, the widest is 1185–1218 cm⁻¹ along x; only bands with an end that moves by over 3% are named, and only for this ordering.

## Error bars

The whole strength is 37543 ± 154 km/mol per formula unit. Worked out again, it changes by 153.3 with the Born charges raised by the program's estimate of their error. With the field's response in HSE06 instead it is 37203 km/mol per formula unit, which the error bar leaves out.

The error bars are numerical, and rounded up. They leave out the functional's own error, which is usually the larger, and all effects of temperature.

## Limits

Widths are assumed. Overtones, combinations, free carriers and the shifts that a powder's grains cause are left out.
